# Raman spectrum: Cs3ReS3F, polymorph S3

The nominal charges in Cs3ReS3F are Cs +1, Re +4, S -2 and F -1.

## The Raman tensors

A vibration scatters light if it changes the polarisability. The modes are from r²SCAN+rVV10. Third-order perturbation theory in r²SCAN, in our DFT code, gives how a shift of each atom changes the cell's polarisability. It bounds its own error by the change between its k-meshes and by a sum rule.

It returned these slopes of the polarisability in Å², for a shift of each atom along each axis, and 1.21 Å² as the bound on any one's error. They were then made to sum to zero over the atoms, and averaged over the symmetry.

| Atom | Shift | xx | yy | zz | yz | xz | xy |
| --- | --- | --- | --- | --- | --- | --- | --- |
| F1 | x | 1.6745 | -0.1002 | -0.4644 | -0.3627 | 1.2172 | -0.2124 |
| F1 | y | -0.5030 | -0.3083 | 0.4360 | 0.0881 | -0.1705 | -0.1529 |
| F1 | z | 1.7192 | 0.2405 | -3.4542 | 0.2758 | -0.0669 | -0.1412 |
| F2 | x | 1.6745 | -0.1002 | -0.4644 | 0.3627 | 1.2172 | 0.2124 |
| F2 | y | 0.5030 | 0.3083 | -0.4360 | 0.0881 | 0.1705 | -0.1529 |
| F2 | z | 1.7192 | 0.2405 | -3.4542 | -0.2758 | -0.0669 | 0.1412 |
| S1 | x | 12.8196 | 1.4127 | 1.5838 | -0.9145 | -1.8604 | -4.2653 |
| S1 | y | -3.0313 | -9.2854 | -2.1704 | -2.6640 | -1.1675 | 4.6380 |
| S1 | z | -0.9015 | -0.2297 | -10.3734 | -3.3085 | 4.3754 | -1.4288 |
| S2 | x | -13.8394 | -0.7259 | -0.1411 | -0.9829 | -0.8783 | 3.8599 |
| S2 | y | 6.2020 | 11.0317 | 2.4588 | -1.9901 | -0.3021 | -5.8208 |
| S2 | z | -0.3667 | -0.2440 | -8.7355 | 4.2549 | -4.8707 | -1.1474 |
| S3 | x | 12.8196 | 1.4127 | 1.5838 | 0.9145 | -1.8604 | 4.2653 |
| S3 | y | 3.0313 | 9.2854 | 2.1704 | -2.6640 | 1.1675 | 4.6380 |
| S3 | z | -0.9015 | -0.2297 | -10.3734 | 3.3085 | 4.3754 | 1.4288 |
| S4 | x | -13.8394 | -0.7259 | -0.1411 | 0.9829 | -0.8783 | -3.8599 |
| S4 | y | -6.2020 | -11.0317 | -2.4588 | -1.9901 | 0.3021 | -5.8208 |
| S4 | z | -0.3667 | -0.2440 | -8.7355 | -4.2549 | -4.8707 | 1.1474 |
| S5 | x | 2.5439 | 0.0389 | 0.0703 | 0.0015 | 6.9811 | -5.1849 |
| S5 | y | -4.2039 | -14.1608 | -5.6890 | 5.6609 | 0.2897 | 1.3830 |
| S5 | z | 2.1040 | -2.8585 | 12.9757 | -2.3743 | -0.4626 | -0.0756 |
| S6 | x | 2.5439 | 0.0389 | 0.0703 | -0.0015 | 6.9811 | 5.1849 |
| S6 | y | 4.2039 | 14.1608 | 5.6890 | 5.6609 | -0.2897 | 1.3830 |
| S6 | z | 2.1040 | -2.8585 | 12.9757 | 2.3743 | -0.4626 | 0.0756 |
| Cs1 | x | -1.5431 | -2.2188 | 0.3094 | 0.0000 | -1.3850 | 0.0000 |
| Cs1 | y | 0.0000 | 0.0000 | 0.0000 | 0.1385 | 0.0000 | -0.9852 |
| Cs1 | z | -3.6365 | -1.1667 | 3.9611 | 0.0000 | 2.2170 | 0.0000 |
| Cs2 | x | -0.8374 | 1.6307 | 1.8169 | 0.0000 | -1.4058 | 0.0000 |
| Cs2 | y | 0.0000 | 0.0000 | 0.0000 | 1.5418 | 0.0000 | 0.7515 |
| Cs2 | z | -3.0987 | 2.5800 | -1.8731 | 0.0000 | 1.5841 | 0.0000 |
| Cs3 | x | 1.3818 | -4.0826 | 1.5559 | 0.0000 | -2.7965 | 0.0000 |
| Cs3 | y | 0.0000 | 0.0000 | 0.0000 | -0.6429 | 0.0000 | -2.4307 |
| Cs3 | z | -0.5755 | -0.6110 | 3.0153 | 0.0000 | -0.0205 | 0.0000 |
| Cs4 | x | -1.3419 | 3.7508 | -0.1542 | 0.0000 | -3.2382 | 0.0000 |
| Cs4 | y | 0.0000 | 0.0000 | 0.0000 | -0.6135 | 0.0000 | 2.4466 |
| Cs4 | z | -3.4068 | -0.3050 | 2.6891 | 0.0000 | -0.2741 | 0.0000 |
| Cs5 | x | 0.8096 | 3.0882 | -1.4418 | 0.0000 | 0.5196 | 0.0000 |
| Cs5 | y | 0.0000 | 0.0000 | 0.0000 | 1.0569 | 0.0000 | 2.3992 |
| Cs5 | z | 1.7653 | 1.1870 | 0.7558 | 0.0000 | -1.8375 | 0.0000 |
| Cs6 | x | -0.5438 | -3.9573 | -2.0500 | 0.0000 | 2.6669 | 0.0000 |
| Cs6 | y | 0.0000 | 0.0000 | 0.0000 | -1.6806 | 0.0000 | -2.5195 |
| Cs6 | z | 2.6813 | -1.1733 | -0.1821 | 0.0000 | 0.1509 | 0.0000 |
| Re1 | x | -2.1612 | 0.2689 | -1.0666 | -0.9497 | -2.6401 | 1.5178 |
| Re1 | y | 4.2889 | 50.2279 | 7.1865 | -0.9950 | 2.2647 | 0.1218 |
| Re1 | z | 0.5804 | 2.8362 | 5.4044 | 0.8492 | 0.1149 | -0.8233 |
| Re2 | x | -2.1612 | 0.2689 | -1.0666 | 0.9497 | -2.6401 | -1.5178 |
| Re2 | y | -4.2889 | -50.2279 | -7.1865 | -0.9950 | -2.2647 | 0.1218 |
| Re2 | z | 0.5804 | 2.8362 | 5.4044 | -0.8492 | 0.1149 | 0.8233 |

Summing over the atoms with a mode's eigenvector, over the roots of the masses, gives its Raman tensor, in Å²/√amu. A degenerate mode has one for each partner.

| cm⁻¹ | Symmetry | xx | yy | zz | yz | xz | xy |
| --- | --- | --- | --- | --- | --- | --- | --- |
| 23.8 | A′ | 0.373 | -0.391 | -0.209 | 0.000 | 0.298 | 0.000 |
| 40.2 | A″ | 0.000 | 0.000 | 0.000 | 0.014 | 0.000 | -0.117 |
| 41.1 | A′ | 0.117 | 0.187 | -0.167 | 0.000 | 0.081 | 0.000 |
| 44.0 | A″ | 0.000 | 0.000 | 0.000 | -0.143 | 0.000 | -0.036 |
| 45.8 | A′ | 0.099 | -0.054 | 0.545 | 0.000 | -0.164 | 0.000 |
| 49.2 | A′ | -0.168 | 0.102 | 0.115 | 0.000 | -0.148 | 0.000 |
| 53.0 | A″ | 0.000 | 0.000 | 0.000 | -0.048 | 0.000 | 0.109 |
| 57.9 | A′ | 0.056 | -0.105 | -0.051 | 0.000 | -0.181 | 0.000 |
| 63.6 | A′ | 0.215 | 0.022 | -0.076 | 0.000 | -0.140 | 0.000 |
| 64.2 | A″ | 0.000 | 0.000 | 0.000 | -0.243 | 0.000 | 0.066 |
| 66.6 | A′ | -0.325 | -0.142 | 0.125 | 0.000 | 0.041 | 0.000 |
| 70.3 | A″ | 0.000 | 0.000 | 0.000 | 0.096 | 0.000 | -0.077 |
| 70.8 | A′ | 0.049 | 0.136 | 0.175 | 0.000 | -0.257 | 0.000 |
| 73.0 | A′ | -0.271 | -0.121 | 0.034 | 0.000 | 0.008 | 0.000 |
| 74.4 | A″ | 0.000 | 0.000 | 0.000 | -0.133 | 0.000 | -0.250 |
| 78.3 | A′ | -0.085 | -0.566 | -0.250 | 0.000 | 0.109 | 0.000 |
| 81.9 | A′ | 0.070 | -0.259 | -0.154 | 0.000 | 0.127 | 0.000 |
| 84.9 | A″ | 0.000 | 0.000 | 0.000 | 0.145 | 0.000 | -0.013 |
| 90.6 | A″ | 0.000 | 0.000 | 0.000 | -0.038 | 0.000 | 0.375 |
| 99.6 | A′ | -0.060 | 0.507 | 0.179 | 0.000 | -0.089 | 0.000 |
| 108.6 | A′ | -0.194 | 0.882 | 0.707 | 0.000 | -0.226 | 0.000 |
| 113.8 | A″ | 0.000 | 0.000 | 0.000 | -0.051 | 0.000 | 0.178 |
| 118.2 | A″ | 0.000 | 0.000 | 0.000 | 0.096 | 0.000 | 0.063 |
| 139.8 | A′ | -0.131 | -2.447 | -0.642 | 0.000 | 0.490 | 0.000 |
| 144.9 | A″ | 0.000 | 0.000 | 0.000 | 0.509 | 0.000 | -0.208 |
| 145.4 | A′ | 0.975 | -0.009 | -0.680 | 0.000 | 0.729 | 0.000 |
| 150.2 | A′ | 0.236 | 1.572 | 1.083 | 0.000 | 0.691 | 0.000 |
| 160.5 | A″ | 0.000 | 0.000 | 0.000 | 1.718 | 0.000 | -0.410 |
| 165.0 | A′ | -1.433 | -0.998 | 1.876 | 0.000 | 0.488 | 0.000 |
| 171.4 | A′ | -0.698 | -4.625 | -0.824 | 0.000 | -0.059 | 0.000 |
| 172.5 | A″ | 0.000 | 0.000 | 0.000 | 0.614 | 0.000 | 2.255 |
| 181.5 | A″ | 0.000 | 0.000 | 0.000 | 0.363 | 0.000 | -0.513 |
| 182.3 | A′ | 0.271 | -0.438 | -0.297 | 0.000 | -1.959 | 0.000 |
| 185.9 | A″ | 0.000 | 0.000 | 0.000 | -0.292 | 0.000 | 0.528 |
| 190.2 | A″ | 0.000 | 0.000 | 0.000 | 0.007 | 0.000 | 0.107 |
| 191.0 | A′ | 2.253 | 1.136 | -1.996 | 0.000 | 0.516 | 0.000 |
| 191.8 | A″ | 0.000 | 0.000 | 0.000 | 0.305 | 0.000 | 0.007 |
| 216.9 | A′ | -0.012 | 0.193 | -0.139 | 0.000 | -0.039 | 0.000 |
| 262.6 | A′ | -0.817 | -4.399 | -1.231 | 0.000 | -0.193 | 0.000 |
| 426.4 | A″ | 0.000 | 0.000 | 0.000 | -0.865 | 0.000 | 0.403 |
| 432.7 | A″ | 0.000 | 0.000 | 0.000 | 0.521 | 0.000 | 1.201 |
| 436.2 | A′ | 0.880 | 0.347 | 0.368 | 0.000 | -0.788 | 0.000 |
| 443.5 | A′ | 1.190 | 0.521 | -1.505 | 0.000 | 0.275 | 0.000 |
| 444.1 | A″ | 0.000 | 0.000 | 0.000 | 0.103 | 0.000 | -0.167 |
| 457.2 | A′ | 4.031 | 0.344 | 3.472 | 0.000 | -0.046 | 0.000 |

## The lines of a powder

A powder sees only a tensor's mean a and its anisotropy γ, summed in squares over any partners. The activity, here for each primitive cell, is 45a² + 7γ², and the depolarisation ratio is 3γ²/(45a² + 4γ²), which is 0.75 unless the mode keeps the whole symmetry. For the strongest line, at 171 cm⁻¹ (A′), a² = 4.1987 and γ² = 14.9509 Å⁴/amu, so 45a² + 7γ² = 293.60. A line's area is the activity times (ν₀ − ν)⁴ (n + 1)/ν, where ν₀ is the laser's 18,797 cm⁻¹ and n is the mode's occupation, here 0.784 at 300 K. These modes include polar ones. Light that is sent straight back makes a wave along its own path, whose field mixes those modes and moves some of their scattering to other frequencies. So the waves were found for 300 directions, and each one's scattering was shared among the modes that it is made of, with a weight of 1/(1 + (Δ/15 cm⁻¹)⁴) for its distance Δ from each. That usually lowers a polar line's activity, and mixing can raise it. The depolarisation ratios are those of the plain tensors. For this line the activity that is seen becomes 267.91. As the share of the light that is sent straight back, this line's is 408 × 10⁻⁹ per cm and steradian.

| cm⁻¹ | Symmetry | a² | γ² | Activity (Å⁴/amu) | Activity seen | Depolarisation | Area (strongest = 100) | Kinetic energy and motion |
| --- | --- | --- | --- | --- | --- | --- | --- | --- |
| 23.8 | A′ | 0.0058 | 0.744 | 5.46 | 5.36 | 0.69 | 77.1 | Cs 89% |
| 40.2 | A″ | 0 | 0.0414 | 0.290 | 0.294 | 0.75 | 1.5 | Cs 96% |
| 41.1 | A′ | 0.0021 | 0.125 | 0.967 | 0.928 | 0.63 | 4.7 | Cs 97% |
| 44.0 | A″ | 0 | 0.0648 | 0.454 | 0.466 | 0.75 | 2.0 | Cs 91% |
| 45.8 | A′ | 0.0387 | 0.371 | 4.34 | 4.31 | 0.35 | 17.6 | Cs 92% |
| 49.2 | A′ | 0.0003 | 0.142 | 1.00 | 1.07 | 0.73 | 3.8 | Cs 92% |
| 53.0 | A″ | 0 | 0.0425 | 0.298 | 0.458 | 0.75 | 1.4 | Cs 46%, Re 29%, S 24% |
| 57.9 | A′ | 0.0011 | 0.118 | 0.877 | 0.921 | 0.68 | 2.4 | Cs 77%, Re 15% |
| 63.6 | A′ | 0.0029 | 0.125 | 1.00 | 1.05 | 0.60 | 2.3 | Cs 96% |
| 64.2 | A″ | 0 | 0.190 | 1.33 | 1.32 | 0.75 | 2.9 | Cs 42%, Re 28%, S 27% |
| 66.6 | A′ | 0.0130 | 0.159 | 1.70 | 1.85 | 0.39 | 3.7 | Cs 62%, Re 28% |
| 70.3 | A″ | 0 | 0.0458 | 0.321 | 1.02 | 0.75 | 1.9 | Cs 62%, S 21%, Re 17% |
| 70.8 | A′ | 0.0145 | 0.210 | 2.12 | 1.63 | 0.42 | 2.9 | Cs 87% |
| 73.0 | A′ | 0.0143 | 0.0698 | 1.13 | 1.89 | 0.23 | 3.2 | Cs 78%, Re 15% |
| 74.4 | A″ | 0 | 0.241 | 1.69 | 1.76 | 0.75 | 2.9 | Cs 90% |
| 78.3 | A′ | 0.0902 | 0.214 | 5.56 | 4.07 | 0.13 | 6.1 | Cs 80% |
| 81.9 | A′ | 0.0131 | 0.133 | 1.52 | 1.65 | 0.36 | 2.3 | Cs 92% |
| 84.9 | A″ | 0 | 0.0633 | 0.443 | 1.58 | 0.75 | 2.0 | S 49%, Re 36%; shifts ReS₃ groups |
| 90.6 | A″ | 0 | 0.427 | 2.99 | 2.89 | 0.75 | 3.3 | Cs 77% |
| 99.6 | A′ | 0.0436 | 0.267 | 3.83 | 3.38 | 0.26 | 3.3 | Cs 88% |
| 108.6 | A′ | 0.216 | 1.15 | 17.8 | 17.0 | 0.24 | 14.0 | S 67%, Cs 29%; turns ReS₃ groups |
| 113.8 | A″ | 0 | 0.103 | 0.723 | 0.698 | 0.75 | 0.5 | S 80%; turns ReS₃ groups |
| 118.2 | A″ | 0 | 0.0397 | 0.278 | 0.967 | 0.75 | 0.7 | F 90% |
| 139.8 | A′ | 1.15 | 5.16 | 88.0 | 87.7 | 0.21 | 46.4 | S 90%; turns ReS₃ groups |
| 144.9 | A″ | 0 | 0.908 | 6.36 | 7.29 | 0.75 | 3.6 | F 88% |
| 145.4 | A′ | 0.0091 | 3.67 | 26.1 | 29.5 | 0.73 | 14.6 | F 82% |
| 150.2 | A′ | 0.928 | 2.81 | 61.4 | 54.1 | 0.16 | 25.3 | S 88%; turns ReS₃ groups |
| 160.5 | A″ | 0 | 9.35 | 65.5 | 65.9 | 0.75 | 27.5 | S 80% |
| 165.0 | A′ | 0.0342 | 10.4 | 74.4 | 89.5 | 0.72 | 35.6 | F 74%, S 19% |
| 171.4 | A′ | 4.20 | 15.0 | 294 | 268 | 0.18 | 100.0 | S 95% |
| 172.5 | A″ | 0 | 16.4 | 115 | 114 | 0.75 | 42.1 | S 94% |
| 181.5 | A″ | 0 | 1.18 | 8.29 | 10.7 | 0.75 | 3.6 | S 80%, Re 19%; bends ReS₃ groups |
| 182.3 | A′ | 0.0239 | 11.9 | 84.6 | 81.1 | 0.73 | 27.3 | S 86%; bends ReS₃ groups |
| 185.9 | A″ | 0 | 1.09 | 7.63 | 7.53 | 0.75 | 2.5 | S 55%, Re 32% |
| 190.2 | A″ | 0 | 0.0342 | 0.240 | 16.3 | 0.75 | 5.1 | F 83% |
| 191.0 | A′ | 0.216 | 15.4 | 117 | 98.4 | 0.65 | 30.7 | S 77%, F 18%; bends ReS₃ groups |
| 191.8 | A″ | 0 | 0.280 | 1.96 | 3.26 | 0.75 | 1.0 | S 77%, Re 22%; bends ReS₃ groups |
| 216.9 | A′ | 0.0002 | 0.0886 | 0.629 | 0.913 | 0.73 | 0.2 | F 93% |
| 262.6 | A′ | 4.62 | 11.6 | 289 | 290 | 0.14 | 54.2 | Re 95% |
| 426.4 | A″ | 0 | 2.73 | 19.1 | 19.2 | 0.75 | 1.8 | S 78%, Re 22%; stretches Re–S out of phase |
| 432.7 | A″ | 0 | 5.14 | 36.0 | 36.4 | 0.75 | 3.3 | S 79%, Re 21%; stretches Re–S out of phase |
| 436.2 | A′ | 0.283 | 2.14 | 27.7 | 27.2 | 0.30 | 2.4 | S 79%, Re 21%; stretches Re–S out of phase |
| 443.5 | A′ | 0.0047 | 6.13 | 43.2 | 44.4 | 0.74 | 3.8 | S 79%, Re 21%; stretches Re–S out of phase |
| 444.1 | A″ | 0 | 0.115 | 0.805 | 22.6 | 0.75 | 2.0 | S 95%; stretches Re–S symmetrically |
| 457.2 | A′ | 6.84 | 11.9 | 391 | 320 | 0.10 | 26.6 | S 97%; stretches Re–S symmetrically |

The Raman tensors are static ones, which hold for a laser well below the crystal's electronic transitions. On its k-mesh, r²SCAN+rVV10 gives a gap of 1.25 eV and a smallest direct gap of 1.49 eV. The r²SCAN run for the field gives a gap of 1.37 eV on its own mesh. HSE06 gives 1.84 eV, on the mesh of its run in a field. The laser's 2.33 eV is above every gap calculated here, so the crystal is likely to absorb the light and scatter it resonantly.

These gaps are only a guide to where absorption starts, since semilocal functionals tend to make gaps too small, a k-mesh can miss the band edges, and excitons are left out. The modes' frequencies and symmetries don't depend on the laser, but the strengths are those of scattering far from resonance, and a spectrum measured with this laser may have different ones.

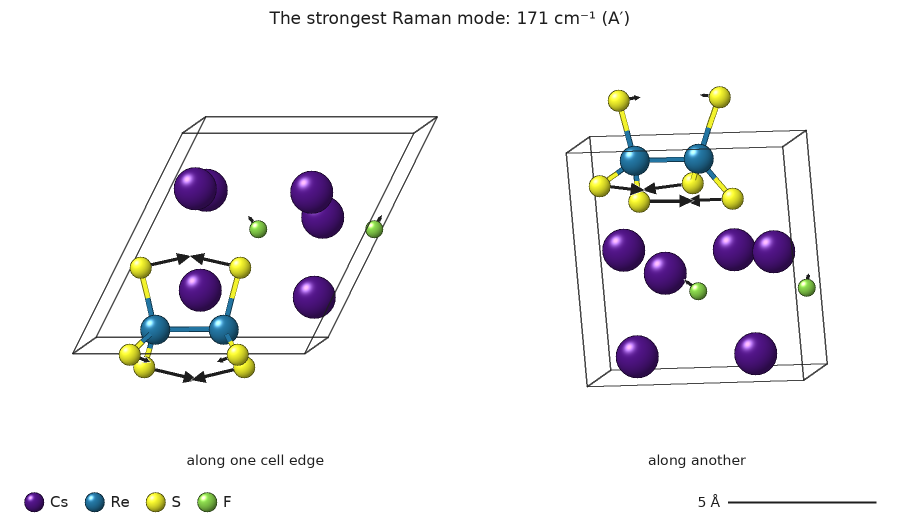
The strongest Raman mode of polymorph S3 of Cs3ReS3F, at 171 cm⁻¹ (A′). Its kinetic energy and motion: S 95%. The arrows give the atoms' displacements, much enlarged and seen along two edges of the cell. Those under 15% of the largest are left out.

With each line a Lorentzian of 6 cm⁻¹, an assumed width, the spectrum's peaks are as follows, in % of the tallest.

| cm⁻¹ | Height |
| --- | --- |
| 24 | 51.7 |
| 46 | 16.5 |
| 58 | 5.0 |
| 66 | 7.7 |
| 72 | 8.6 |
| 78 | 7.8 |
| 90 | 4.3 |
| 100 | 4.4 |
| 108 | 10.8 |
| 140 | 36.8 |
| 145 | 26.4 |
| 150 | 27.2 |
| 172 | 100.0 |
| 182 | 32.3 |
| 191 | 29.9 |
| 262 | 36.2 |
| 428 | 2.1 |
| 434 | 3.7 |
| 444 | 5.1 |
| 457 | 17.9 |

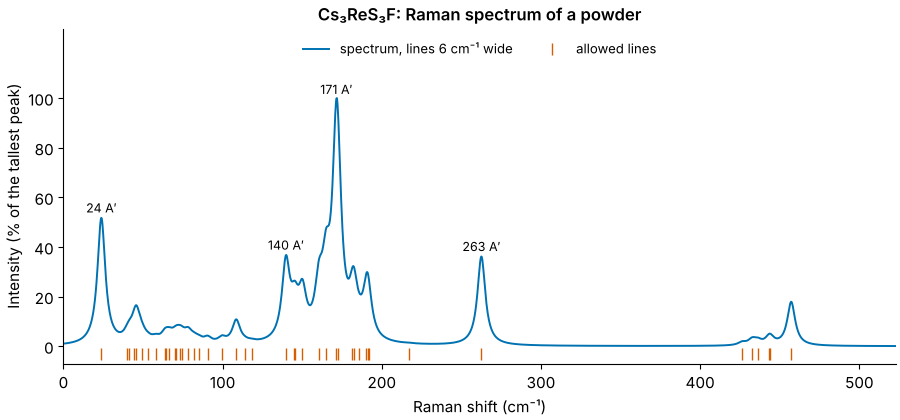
The Stokes Raman spectrum of a powder of polymorph S3 of Cs3ReS3F, for a laser at 532 nm and 300 K, with resonance left out, with an assumed width of 6 cm⁻¹. The ticks mark every real line that symmetry allows.

## Error bars

The program's bound of 1.21 Å² is 2% of the largest slope, 50.2 Å². An area goes as a slope's square, so the strongest lines' areas are within about 5%, and weak lines' less well.

The error bars are numerical, and rounded up. They leave out the functional's own error, which is usually the larger, and all effects of temperature.

```
Our DFT code, r²SCAN, the Raman tensors by third-order perturbation theory: 16 atoms (Cm at rest), 4×3×3 k-points, 500 eV, 6.5 min on one NVIDIA H100 GPU
```

## Limits

The polarisability is the static one. Widths are assumed, and overtones and longitudinal lines are left out.
